# The electronic properties of each polymorph of Lu3B8Sb5O24

The nominal charges in Lu3B8Sb5O24 are Lu +3, B +3, Sb +3 and O -2. A search with a learned interatomic potential found its low states, of which a few were chosen to stand for the rest. The states were relaxed in DFT (VASP 6.6.1, r²SCAN+rVV10, PAW, a cutoff of 600 eV, no spin-orbit coupling and no U), keeping their symmetry. They were picked by the potential's energies, as the lowest states of the close polymorphs and of some unlike ones, with samples of the orderings, so some low states are left out. The relaxations used a coarser k-mesh than the final energies and bands. A structure is given by its space group, its conventional cell in Å and degrees, and one atom of each site, with its Wyckoff position and fractional coordinates. Wave vectors and meshes refer to the primitive cell that was calculated, which isn't always the one printed. An atom's neighbours are those within 1.2 times the distance of its nearest, with each distance scaled by the two atoms' covalent radii, and any within the sum of those radii.

The states, with their space group (at a looser tolerance than in the listed structures), their energy in meV per atom above the lowest in DFT and in the learned potential, their volume in Å³/atom, and their r²SCAN+rVV10 gap in eV:
F1-1 (one ordering of polymorph F1), P1: 0.0, 0.0, 11.05, 2.92 (4.64 in the hybrid), not fully relaxed
S11 (an ordered state), P1: +0.4, +8.1, 11.93, 4.12 (5.89 in the hybrid)
S26 (an ordered state), P1: +1.4, +9.7, 11.88, 3.77 (5.51 in the hybrid)
S56 (an ordered state), P1: +3.0, +12.4, 11.77, 4.09 (5.86 in the hybrid)
S44 (an ordered state), P1: +3.2, +11.1, 11.87, 3.57 (5.29 in the hybrid)
S75 (an ordered state), P1: +4.2, +13.7, 11.76, 4.05 (5.82 in the hybrid), not fully relaxed
F2-1 (one ordering of polymorph F2), P1: +4.6, +4.5, 10.58, 3.26 (5.00 in the hybrid)
F3-1 (one ordering of polymorph F3), P1: +6.1, +7.3, 10.98, 3.32 (5.04 in the hybrid)
S19 (an ordered state), P1: +7.9, +9.1, 10.87, 2.91 (4.63 in the hybrid)
S10 (an ordered state), P1: +8.0, +7.8, 11.09, 3.56 (5.27 in the hybrid)
S107 (an ordered state), P1: +8.5, +15.8, 12.06, 3.73 (5.47 in the hybrid)
S91 (an ordered state), P1: +9.1, +14.8, 12.20, 3.97 (5.76 in the hybrid)
S15 (an ordered state), P1: +9.2, +8.5, 10.55, 3.34 (5.08 in the hybrid)
S21 (an ordered state), P1: +10.5, +9.3, 10.75, 3.39 (5.14 in the hybrid)
S521 (an ordered state), P1: +23.4, +31.2, 11.67, 3.94 (5.70 in the hybrid)
F2-4 (an ordering of polymorph F2), P1: +28.5, +30.7, 10.68, 3.25 (5.03 in the hybrid)
F1-SQS (a special quasirandom structure of polymorph F1), P1: +113.8, +114.1, 11.50, 2.97 (4.66 in the hybrid)
The hybrid's share of exact exchange is 1/ε∞. For S10, S11, S521, S26, S75, S107, S44, S56, S91, F2-1, F2-4, F3-1, S15, S19 and S21 it was taken from another low structure's ε∞. Any other ordering takes its framework's.

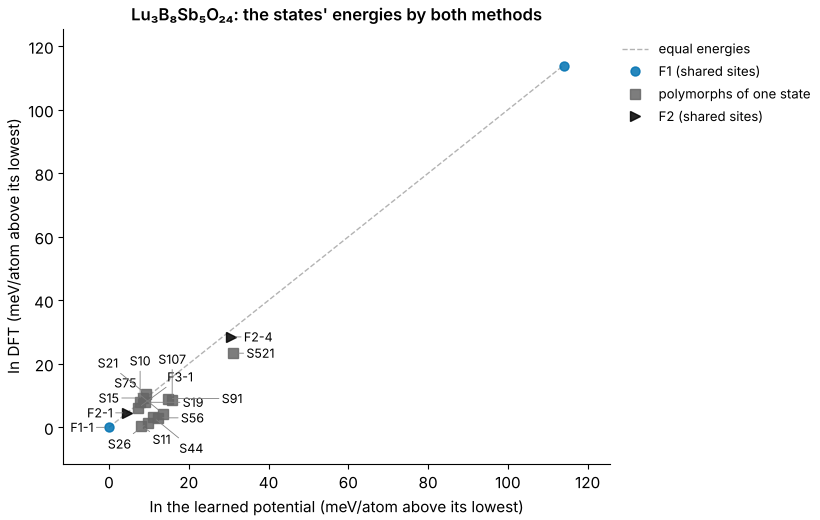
The static energies of the 17 states calculated in r²SCAN+rVV10 against the learned potential's, by polymorph. Both put F1-1 lowest. After a common shift the two differ by 4.0 meV/atom, as a root mean square.

## Each polymorph's properties

Each polymorph has its own properties, averaged over its own orderings and no others. An ordering's share is the potential's, for all the orderings that it stands for, times the Boltzmann factor of what DFT changes in the energy of its cell. Where one ordering's DFT energy is rough, its polymorph keeps the potential's shares, and DFT moves no weight. An error of 1 meV per atom in a large cell is several kT, so DFT's shares can fall on one ordering by chance, and the average under the potential's own shares follows in brackets. The spread is that over the orderings. The polymorphs' properties are for static structures, with no thermal expansion and no shift of the gap by vibrations.

Polymorph F1, from its one ordering with a weight in DFT, F1-1:
volume: 11.05 Å³/atom
r²SCAN+rVV10 gap: 2.923 eV
r²SCAN+rVV10 direct gap: 2.961 eV
gap in the hybrid: 4.637 eV
mean inverse hole mass: 0.24 per electron mass
mean inverse electron mass: 0.99 per electron mass
framework's ε∞: 4.03

Polymorph S11, which is taken as one ordered structure:
volume: 11.93 Å³/atom
r²SCAN+rVV10 gap: 4.116 eV
r²SCAN+rVV10 direct gap: 4.175 eV
gap in the hybrid: 5.894 eV
mean inverse hole mass: 0.33 per electron mass
mean inverse electron mass: 0.37 per electron mass

Polymorph S26, which is taken as one ordered structure:
volume: 11.88 Å³/atom
r²SCAN+rVV10 gap: 3.767 eV
r²SCAN+rVV10 direct gap: 3.829 eV
gap in the hybrid: 5.514 eV
mean inverse hole mass: 0.56 per electron mass
mean inverse electron mass: 0.45 per electron mass

Polymorph S56, which is taken as one ordered structure:
volume: 11.77 Å³/atom
r²SCAN+rVV10 gap: 4.087 eV
r²SCAN+rVV10 direct gap: 4.173 eV
gap in the hybrid: 5.864 eV
mean inverse hole mass: 0.41 per electron mass
mean inverse electron mass: 0.37 per electron mass

Polymorph S44, which is taken as one ordered structure:
volume: 11.87 Å³/atom
r²SCAN+rVV10 gap: 3.572 eV
r²SCAN+rVV10 direct gap: 3.639 eV
gap in the hybrid: 5.286 eV
mean inverse hole mass: 0.42 per electron mass
mean inverse electron mass: 0.50 per electron mass

Polymorph S75, which is taken as one ordered structure:
volume: 11.76 Å³/atom
r²SCAN+rVV10 gap: 4.052 eV
r²SCAN+rVV10 direct gap: 4.074 eV
gap in the hybrid: 5.822 eV
mean inverse hole mass: 0.18 per electron mass
mean inverse electron mass: 0.47 per electron mass

Polymorph F3, from its one ordering with a weight in DFT, F3-1:
volume: 10.98 Å³/atom
r²SCAN+rVV10 gap: 3.323 eV
r²SCAN+rVV10 direct gap: 3.385 eV
gap in the hybrid: 5.038 eV
mean inverse hole mass: 0.07 per electron mass
mean inverse electron mass: 0.37 per electron mass

Polymorph S19, which is taken as one ordered structure:
volume: 10.87 Å³/atom
r²SCAN+rVV10 gap: 2.914 eV
r²SCAN+rVV10 direct gap: 2.914 eV
gap in the hybrid: 4.629 eV
mean inverse hole mass: 0.51 per electron mass
mean inverse electron mass: 0.92 per electron mass

Polymorph S10, which is taken as one ordered structure:
volume: 11.09 Å³/atom
r²SCAN+rVV10 gap: 3.563 eV
r²SCAN+rVV10 direct gap: 3.613 eV
gap in the hybrid: 5.273 eV
mean inverse hole mass: 0.40 per electron mass
mean inverse electron mass: 0.34 per electron mass

Polymorph S107, which is taken as one ordered structure:
volume: 12.06 Å³/atom
r²SCAN+rVV10 gap: 3.730 eV
r²SCAN+rVV10 direct gap: 3.839 eV
gap in the hybrid: 5.474 eV
mean inverse hole mass: 0.27 per electron mass
mean inverse electron mass: 0.33 per electron mass

Polymorph S91, which is taken as one ordered structure:
volume: 12.20 Å³/atom
r²SCAN+rVV10 gap: 3.971 eV
r²SCAN+rVV10 direct gap: 3.979 eV
gap in the hybrid: 5.760 eV
mean inverse hole mass: 0.27 per electron mass
mean inverse electron mass: 0.29 per electron mass

Polymorph S15, which is taken as one ordered structure:
volume: 10.55 Å³/atom
r²SCAN+rVV10 gap: 3.341 eV
r²SCAN+rVV10 direct gap: 3.341 eV
gap in the hybrid: 5.080 eV
mean inverse hole mass: 0.63 per electron mass
mean inverse electron mass: 0.58 per electron mass

Polymorph S21, which is taken as one ordered structure:
volume: 10.75 Å³/atom
r²SCAN+rVV10 gap: 3.395 eV
r²SCAN+rVV10 direct gap: 3.399 eV
gap in the hybrid: 5.141 eV
mean inverse hole mass: 0.74 per electron mass
mean inverse electron mass: 0.61 per electron mass

Polymorph S521, which is taken as one ordered structure:
volume: 11.67 Å³/atom
r²SCAN+rVV10 gap: 3.944 eV
r²SCAN+rVV10 direct gap: 3.986 eV
gap in the hybrid: 5.702 eV
mean inverse hole mass: 0.29 per electron mass
mean inverse electron mass: 0.35 per electron mass

The mean density of states of polymorph F1 at 300 K, per eV and atom, every 0.2 eV from -8 eV, with each ordering's valence top or Fermi level at 0:
0.19 0.23 0.20 0.16 0.22 0.30 0.26 0.34 0.36 0.37 0.36 0.39 0.43 0.39 0.34 0.33 0.41 0.43 0.42 0.46 0.52 0.52 0.51 0.57 0.66 1.10 2.40 2.18 1.02 0.80 0.71 0.75 0.78 0.73 0.66 0.54 0.52 0.38 0.31 0.16 0.16 0.01 0.00 0.00 0.00 0.00 0.00 0.00 0.00 0.00 0.00 0.00 0.00 0.00 0.00 0.02 0.06 0.07 0.06 0.11 0.13 0.10 0.11 0.19 0.22 0.25 0.23 0.25 0.26 0.21 0.23 0.32 0.33 0.35 0.40 0.42 0.33 0.26 0.39 0.36 0.23 0.27 0.26 0.15 0.30 0.24 0.13 0.09 0.22 0.27 0.25 0.32 0.27 0.30 0.34 0.32 0.35 0.34 0.33

The mean density of states of polymorph F1 at 900 K, per eV and atom, every 0.2 eV from -8 eV, with each ordering's valence top or Fermi level at 0:
0.19 0.23 0.20 0.16 0.22 0.30 0.26 0.34 0.36 0.37 0.36 0.39 0.43 0.39 0.34 0.33 0.41 0.43 0.42 0.46 0.52 0.52 0.51 0.57 0.66 1.10 2.40 2.18 1.02 0.80 0.71 0.75 0.78 0.73 0.66 0.54 0.52 0.38 0.31 0.16 0.16 0.01 0.00 0.00 0.00 0.00 0.00 0.00 0.00 0.00 0.00 0.00 0.00 0.00 0.00 0.02 0.06 0.07 0.06 0.11 0.13 0.10 0.11 0.19 0.22 0.25 0.23 0.25 0.26 0.21 0.23 0.32 0.33 0.35 0.40 0.42 0.33 0.26 0.39 0.36 0.23 0.27 0.26 0.15 0.30 0.24 0.13 0.09 0.22 0.27 0.25 0.32 0.27 0.30 0.34 0.32 0.35 0.34 0.33

The mean density of states of polymorph F2 at 300 K, per eV and atom, every 0.2 eV from -8 eV, with each ordering's valence top or Fermi level at 0:
0.20 0.18 0.27 0.25 0.21 0.24 0.30 0.44 0.49 0.48 0.38 0.39 0.39 0.36 0.38 0.35 0.33 0.40 0.49 0.51 0.49 0.56 0.67 1.17 2.25 1.99 1.23 0.75 0.71 0.79 0.77 0.72 0.72 0.66 0.55 0.48 0.33 0.21 0.20 0.10 0.02 0.00 0.00 0.00 0.00 0.00 0.00 0.00 0.00 0.00 0.00 0.00 0.00 0.00 0.00 0.00 0.02 0.12 0.11 0.12 0.27 0.27 0.12 0.16 0.26 0.27 0.26 0.27 0.24 0.27 0.23 0.26 0.35 0.34 0.23 0.30 0.37 0.42 0.37 0.34 0.31 0.32 0.28 0.27 0.24 0.12 0.17 0.11 0.10 0.12 0.24 0.23 0.28 0.34 0.31 0.37 0.37 0.34

The mean density of states of polymorph F2 at 900 K, per eV and atom, every 0.2 eV from -8 eV, with each ordering's valence top or Fermi level at 0:
0.20 0.18 0.27 0.25 0.21 0.24 0.30 0.44 0.49 0.48 0.38 0.39 0.39 0.36 0.38 0.35 0.33 0.40 0.49 0.51 0.49 0.56 0.67 1.17 2.25 1.99 1.23 0.75 0.71 0.79 0.77 0.72 0.72 0.66 0.55 0.48 0.33 0.21 0.20 0.10 0.02 0.00 0.00 0.00 0.00 0.00 0.00 0.00 0.00 0.00 0.00 0.00 0.00 0.00 0.00 0.00 0.02 0.12 0.11 0.12 0.27 0.27 0.12 0.16 0.26 0.27 0.26 0.27 0.24 0.27 0.23 0.26 0.35 0.34 0.23 0.30 0.37 0.42 0.37 0.34 0.31 0.32 0.28 0.27 0.24 0.12 0.17 0.11 0.10 0.12 0.24 0.23 0.28 0.34 0.31 0.37 0.37 0.34

The mean density of states of polymorph F3 at 300 K, per eV and atom, every 0.2 eV from -8 eV, with each ordering's valence top or Fermi level at 0:
0.20 0.24 0.18 0.20 0.23 0.32 0.33 0.36 0.43 0.46 0.44 0.46 0.42 0.35 0.37 0.36 0.38 0.39 0.44 0.43 0.47 0.50 0.51 0.57 0.99 2.00 2.51 1.33 0.81 0.73 0.72 0.69 0.69 0.74 0.65 0.57 0.31 0.16 0.20 0.25 0.13 0.01 0.00 0.00 0.00 0.00 0.00 0.00 0.00 0.00 0.00 0.00 0.00 0.00 0.00 0.00 0.01 0.08 0.14 0.12 0.13 0.16 0.17 0.21 0.27 0.21 0.26 0.30 0.35 0.36 0.31 0.26 0.29 0.35 0.33 0.27 0.32 0.35 0.42 0.38 0.37 0.16 0.16 0.13 0.20 0.20 0.26 0.30 0.22 0.22 0.22 0.24 0.33 0.33 0.28 0.32 0.30 0.28

The mean density of states of polymorph F3 at 900 K, per eV and atom, every 0.2 eV from -8 eV, with each ordering's valence top or Fermi level at 0:
0.20 0.24 0.18 0.20 0.23 0.32 0.33 0.36 0.43 0.46 0.44 0.46 0.42 0.35 0.37 0.36 0.38 0.39 0.44 0.43 0.47 0.50 0.51 0.57 0.99 2.00 2.51 1.33 0.81 0.73 0.72 0.69 0.69 0.74 0.65 0.57 0.31 0.16 0.20 0.25 0.13 0.01 0.00 0.00 0.00 0.00 0.00 0.00 0.00 0.00 0.00 0.00 0.00 0.00 0.00 0.00 0.01 0.08 0.14 0.12 0.13 0.16 0.17 0.21 0.27 0.21 0.26 0.30 0.35 0.36 0.31 0.26 0.29 0.35 0.33 0.27 0.32 0.35 0.42 0.38 0.37 0.16 0.16 0.13 0.20 0.20 0.26 0.30 0.22 0.22 0.22 0.24 0.33 0.33 0.28 0.32 0.30 0.28

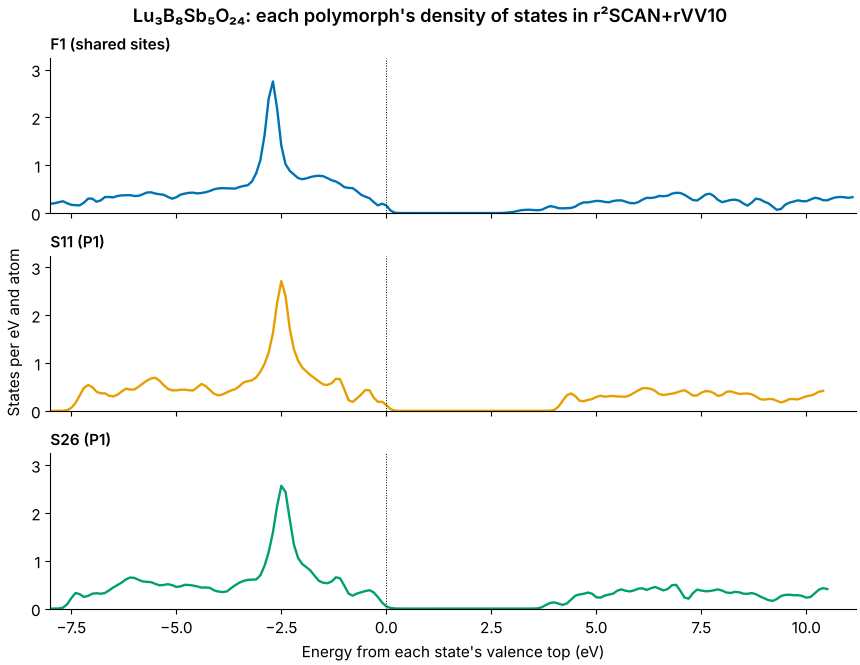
The density of states of F1, S11 and S26, the lowest 3 polymorphs in the potential at 300 K that have DFT. Each state's valence top is put at 0, and each is smeared by 0.1 eV.
